# Infrared spectrum and reflectivity: Sr2HSN, polymorph S4

The nominal charges in Sr2HSN are Sr +2, H +1, S -2 and N -3.

## The lines

A vibration absorbs infrared light if it moves charge. Its dipole p is the sum over the atoms of the Born charge times the mass-weighted eigenvector over the root of the mass. The modes are from r²SCAN+rVV10 and the Born charges from r²SCAN, both in our DFT code. A line's strength, averaged over directions, is 974.88 |p|² in km/mol of cells, with p in e/√amu. For the strongest, at 197 cm⁻¹ (B2), that is 974.88 × 0.88421 = 862.0 km/mol, or 431.0 for each of the cell's 2 formula units.

| cm⁻¹ | µm | Symmetry | Strength (km/mol per formula unit) | Share of all (%) | Share along x, y, z (%) | Kinetic energy and motion |
| --- | --- | --- | --- | --- | --- | --- |
| 70.9 | 141.1 | A1 (∥ c) | 1.35 | 0.1 | 0 0 100 | Sr 84% |
| 99.9 | 100.1 | B1 (∥ a) | 6.62 | 0.3 | 100 0 0 | Sr 99% |
| 105.7 | 94.6 | B2 (∥ b) | 0.549 | 0.0 | 0 100 0 | Sr 84% |
| 121.5 | 82.3 | A1 (∥ c) | 0.0434 | 0.0 | 0 0 100 | Sr 91% |
| 152.2 | 65.7 | B2 (∥ b) | 1.12 | 0.1 | 0 100 0 | Sr 99% |
| 159.6 | 62.6 | A1 (∥ c) | 4.91 | 0.2 | 0 0 100 | Sr 97% |
| 171.9 | 58.2 | B2 (∥ b) | 8.14 | 0.4 | 0 100 0 | Sr 92% |
| 185.2 | 54.0 | B1 (∥ a) | 296 | 13.2 | 100 0 0 | S 83%, Sr 16% |
| 196.8 | 50.8 | B2 (∥ b) | 431 | 19.3 | 0 100 0 | S 68%, Sr 21% |
| 197.6 | 50.6 | A1 (∥ c) | 238 | 10.7 | 0 0 100 | S 70%, Sr 22% |
| 219.5 | 45.5 | A1 (∥ c) | 51.1 | 2.3 | 0 0 100 | S 70%, Sr 15% |
| 223.8 | 44.7 | B2 (∥ b) | 88.2 | 3.9 | 0 100 0 | S 79%, Sr 17% |
| 249.4 | 40.1 | B1 (∥ a) | 344 | 15.4 | 100 0 0 | N 89%; shifts NH groups |
| 290.9 | 34.4 | A1 (∥ c) | 340 | 15.2 | 0 0 100 | N 75%; shifts NH groups |
| 317.6 | 31.5 | A1 (∥ c) | 31.2 | 1.4 | 0 0 100 | N 73%; shifts NH groups |
| 317.7 | 31.5 | B2 (∥ b) | 138 | 6.2 | 0 100 0 | N 72%, S 20%; shifts NH groups |
| 355.9 | 28.1 | B2 (∥ b) | 0.250 | 0.0 | 0 100 0 | N 89%; shifts NH groups |
| 572.3 | 17.5 | B1 (∥ a) | 119 | 5.3 | 100 0 0 | H 96%; turns NH groups |
| 626.6 | 16.0 | A1 (∥ c) | 4.98 | 0.2 | 0 0 100 | H 89%; turns NH groups |
| 637.6 | 15.7 | B2 (∥ b) | 56.1 | 2.5 | 0 100 0 | H 95%; turns NH groups |
| 3278.2 | 3.1 | A1 (∥ c) | 63.3 | 2.8 | 0 0 100 | H 93%; stretches N–H |
| 3278.6 | 3.1 | B2 (∥ b) | 9.98 | 0.4 | 0 100 0 | H 93%; stretches N–H |

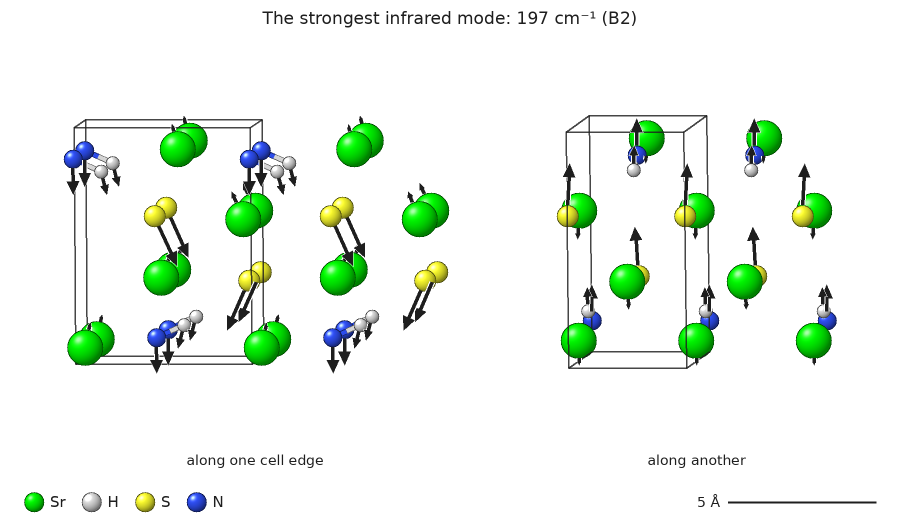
The strongest infrared mode of polymorph S4 of Sr2HSN, at 197 cm⁻¹ (B2). Its kinetic energy and motion: S 68%, Sr 21%. The arrows give the atoms' displacements, much enlarged and seen along two edges of the cell. Those under 15% of the largest are left out.

## The spectrum

A line's oscillator tensor is S(αβ) = 4π(e²/4πε₀) p(α) p(β)/V, with e²/4πε₀ = 14.400 eV Å and V = 192.06 Å³, times 521.47² to put it in cm⁻². With ε∞, from the permittivity's run, in the last row:

| cm⁻¹ | S xx | yy | zz | yz | xz | xy |
| --- | --- | --- | --- | --- | --- | --- |
| 70.9 | 0 | 0 | 710 | 0 | 0 | 0 |
| 99.9 | 3482 | 0 | 0 | 0 | 0 | 0 |
| 105.7 | 0 | 289 | 0 | 0 | 0 | 0 |
| 121.5 | 0 | 0 | 23 | 0 | 0 | 0 |
| 152.2 | 0 | 590 | 0 | 0 | 0 | 0 |
| 159.6 | 0 | 0 | 2581 | 0 | 0 | 0 |
| 171.9 | 0 | 4277 | 0 | 0 | 0 | 0 |
| 185.2 | 155579 | 0 | 0 | 0 | 0 | 0 |
| 196.8 | 0 | 226534 | 0 | 0 | 0 | 0 |
| 197.6 | 0 | 0 | 125269 | 0 | 0 | 0 |
| 219.5 | 0 | 0 | 26865 | 0 | 0 | 0 |
| 223.8 | 0 | 46364 | 0 | 0 | 0 | 0 |
| 249.4 | 180857 | 0 | 0 | 0 | 0 | 0 |
| 290.9 | 0 | 0 | 178788 | 0 | 0 | 0 |
| 317.6 | 0 | 0 | 16381 | 0 | 0 | 0 |
| 317.7 | 0 | 72568 | 0 | 0 | 0 | 0 |
| 355.9 | 0 | 131 | 0 | 0 | 0 | 0 |
| 572.3 | 62543 | 0 | 0 | 0 | 0 | 0 |
| 626.6 | 0 | 0 | 2618 | 0 | 0 | 0 |
| 637.6 | 0 | 29469 | 0 | 0 | 0 | 0 |
| 3278.2 | 0 | 0 | 33250 | 0 | 0 | 0 |
| 3278.6 | 0 | 5246 | 0 | 0 | 0 | 0 |
| ε∞ | 4.310 | 4.308 | 4.225 | 0.000 | 0.000 | 0.000 |

Each line is a damped oscillator, which adds S/(ω₀² − ω² − iγω) to ε∞. A harmonic calculation gives no γ, so for drawing and tabulating the curves it is set to 3 cm⁻¹ plus 2% of ω₀, which is a setting and not a result. The peaks' heights rest on that, and their areas don't. With the complex index N = √ε, the reflectivity at normal incidence is |(N − 1)/(N + 1)|² and the absorption coefficient is 4πω Im N, with ω in cm⁻¹. Where a line is strong enough for its longitudinal frequency to lie well above it compared with the damping, the real part of the permittivity along its polarisation is negative over much of the range between the two, so light of that polarisation is strongly reflected there (a reststrahlen band), with a peak reflectivity that depends on the assumed damping.

| cm⁻¹ | ε xx (real, imaginary) | ε yy (real, imaginary) | ε zz (real, imaginary) | Reflectivity along x, y, z (%) | Mean absorption (cm⁻¹) |
| --- | --- | --- | --- | --- | --- |
| 40 | 12.66, 0.06 | 12.38, 0.06 | 10.79, 0.05 | 31.5 31.1 28.4 | 4.16 |
| 80 | 14.28, 0.25 | 13.50, 0.15 | 10.83, 0.22 | 33.8 32.7 28.5 | 29.5 |
| 120 | 15.32, 0.50 | 16.09, 0.40 | 13.02, 0.28 | 35.2 36.1 32.0 | 76.5 |
| 160 | 26.84, 2.36 | 25.17, 1.91 | 17.58, 3.47 | 45.9 44.7 38.4 | 556 |
| 200 | -13.36, 6.68 | -71.78, 88.89 | -30.80, 61.38 | 79.9 85.2 77.8 | 17138 |
| 240 | 31.37, 14.47 | -11.86, 2.54 | 1.65, 1.66 | 51.2 89.4 8.4 | 5340 |
| 280 | -9.96, 1.67 | 0.15, 0.77 | 25.69, 10.18 | 91.0 13.2 47.0 | 5532 |
| 320 | -2.21, 0.36 | -9.73, 19.65 | -10.28, 6.01 | 86.0 64.5 75.5 | 11797 |
| 360 | 0.29, 0.16 | -1.22, 0.41 | -2.02, 0.39 | 9.0 72.6 83.4 | 4067 |
| 400 | 1.58, 0.10 | 0.87, 0.14 | 0.30, 0.16 | 1.3 0.2 8.5 | 424 |
| 440 | 2.41, 0.08 | 1.85, 0.08 | 1.41, 0.09 | 4.7 2.3 0.8 | 165 |
| 480 | 3.07, 0.08 | 2.45, 0.05 | 2.08, 0.06 | 7.5 4.9 3.3 | 120 |
| 520 | 3.85, 0.17 | 2.89, 0.04 | 2.52, 0.04 | 10.6 6.7 5.1 | 149 |
| 560 | 6.38, 1.96 | 3.26, 0.05 | 2.84, 0.03 | 20.1 8.3 6.5 | 957 |
| 600 | 1.42, 0.50 | 3.77, 0.14 | 3.10, 0.04 | 1.7 10.3 7.6 | 638 |
| 640 | 2.61, 0.10 | 2.50, 2.69 | 3.09, 0.08 | 5.6 14.1 7.6 | 2194 |
| 680 | 3.03, 0.04 | 2.94, 0.11 | 3.31, 0.02 | 7.3 6.9 8.4 | 140 |
| 720 | 3.26, 0.03 | 3.29, 0.04 | 3.43, 0.01 | 8.2 8.4 8.9 | 60.9 |
| 760 | 3.42, 0.02 | 3.47, 0.02 | 3.53, 0.01 | 8.9 9.1 9.3 | 39.8 |
| 800 | 3.54, 0.01 | 3.58, 0.01 | 3.61, 0.01 | 9.3 9.5 9.6 | 29.8 |
| 840 | 3.63, 0.01 | 3.67, 0.01 | 3.67, 0.01 | 9.7 9.9 9.9 | 24.0 |
| 880 | 3.70, 0.01 | 3.74, 0.01 | 3.73, 0.01 | 10.0 10.1 10.1 | 20.0 |
| 920 | 3.76, 0.01 | 3.80, 0.01 | 3.77, 0.00 | 10.2 10.4 10.3 | 17.2 |
| 960 | 3.82, 0.01 | 3.85, 0.01 | 3.81, 0.00 | 10.4 10.5 10.4 | 15.0 |
| 1000 | 3.86, 0.00 | 3.89, 0.00 | 3.85, 0.00 | 10.6 10.7 10.5 | 13.3 |
| 1040 | 3.90, 0.00 | 3.92, 0.00 | 3.88, 0.00 | 10.7 10.8 10.7 | 11.8 |
| 1080 | 3.93, 0.00 | 3.95, 0.00 | 3.91, 0.00 | 10.9 10.9 10.8 | 10.7 |
| 1120 | 3.96, 0.00 | 3.98, 0.00 | 3.93, 0.00 | 11.0 11.0 10.9 | 9.70 |
| 1160 | 3.99, 0.00 | 4.01, 0.00 | 3.95, 0.00 | 11.1 11.1 10.9 | 8.87 |
| 1200 | 4.01, 0.00 | 4.03, 0.00 | 3.97, 0.00 | 11.1 11.2 11.0 | 8.14 |
| 1240 | 4.03, 0.00 | 4.05, 0.00 | 3.99, 0.00 | 11.2 11.3 11.1 | 7.51 |
| 1280 | 4.05, 0.00 | 4.06, 0.00 | 4.00, 0.00 | 11.3 11.3 11.1 | 6.96 |
| 1320 | 4.07, 0.00 | 4.08, 0.00 | 4.02, 0.00 | 11.4 11.4 11.2 | 6.47 |
| 1360 | 4.08, 0.00 | 4.09, 0.00 | 4.03, 0.00 | 11.4 11.5 11.2 | 6.04 |
| 1400 | 4.09, 0.00 | 4.11, 0.00 | 4.04, 0.00 | 11.5 11.5 11.3 | 5.65 |
| 1440 | 4.11, 0.00 | 4.12, 0.00 | 4.05, 0.00 | 11.5 11.5 11.3 | 5.31 |
| 1480 | 4.12, 0.00 | 4.13, 0.00 | 4.06, 0.00 | 11.5 11.6 11.3 | 4.99 |
| 1520 | 4.13, 0.00 | 4.14, 0.00 | 4.07, 0.00 | 11.6 11.6 11.4 | 4.71 |
| 1560 | 4.14, 0.00 | 4.15, 0.00 | 4.08, 0.00 | 11.6 11.6 11.4 | 4.46 |
| 1600 | 4.15, 0.00 | 4.15, 0.00 | 4.09, 0.00 | 11.7 11.7 11.4 | 4.22 |
| 1640 | 4.16, 0.00 | 4.16, 0.00 | 4.09, 0.00 | 11.7 11.7 11.5 | 4.01 |
| 1680 | 4.16, 0.00 | 4.17, 0.00 | 4.10, 0.00 | 11.7 11.7 11.5 | 3.82 |
| 1720 | 4.17, 0.00 | 4.18, 0.00 | 4.11, 0.00 | 11.7 11.8 11.5 | 3.64 |
| 1760 | 4.18, 0.00 | 4.18, 0.00 | 4.11, 0.00 | 11.8 11.8 11.5 | 3.48 |
| 1800 | 4.18, 0.00 | 4.19, 0.00 | 4.12, 0.00 | 11.8 11.8 11.5 | 3.33 |
| 1840 | 4.19, 0.00 | 4.19, 0.00 | 4.12, 0.00 | 11.8 11.8 11.6 | 3.20 |
| 1880 | 4.19, 0.00 | 4.20, 0.00 | 4.13, 0.00 | 11.8 11.8 11.6 | 3.07 |
| 1920 | 4.20, 0.00 | 4.20, 0.00 | 4.13, 0.00 | 11.8 11.9 11.6 | 2.96 |
| 1960 | 4.20, 0.00 | 4.21, 0.00 | 4.14, 0.00 | 11.9 11.9 11.6 | 2.86 |
| 2000 | 4.21, 0.00 | 4.21, 0.00 | 4.14, 0.00 | 11.9 11.9 11.6 | 2.77 |
| 2040 | 4.21, 0.00 | 4.22, 0.00 | 4.14, 0.00 | 11.9 11.9 11.6 | 2.69 |
| 2080 | 4.22, 0.00 | 4.22, 0.00 | 4.15, 0.00 | 11.9 11.9 11.7 | 2.61 |
| 2120 | 4.22, 0.00 | 4.22, 0.00 | 4.15, 0.00 | 11.9 11.9 11.7 | 2.55 |
| 2160 | 4.22, 0.00 | 4.23, 0.00 | 4.15, 0.00 | 11.9 11.9 11.7 | 2.49 |
| 2200 | 4.23, 0.00 | 4.23, 0.00 | 4.16, 0.00 | 11.9 11.9 11.7 | 2.44 |
| 2240 | 4.23, 0.00 | 4.23, 0.00 | 4.16, 0.00 | 11.9 12.0 11.7 | 2.40 |
| 2280 | 4.23, 0.00 | 4.23, 0.00 | 4.16, 0.00 | 12.0 12.0 11.7 | 2.37 |
| 2320 | 4.23, 0.00 | 4.24, 0.00 | 4.17, 0.00 | 12.0 12.0 11.7 | 2.35 |
| 2360 | 4.24, 0.00 | 4.24, 0.00 | 4.17, 0.00 | 12.0 12.0 11.7 | 2.34 |
| 2400 | 4.24, 0.00 | 4.24, 0.00 | 4.17, 0.00 | 12.0 12.0 11.7 | 2.35 |
| 2440 | 4.24, 0.00 | 4.24, 0.00 | 4.17, 0.00 | 12.0 12.0 11.7 | 2.36 |
| 2480 | 4.24, 0.00 | 4.25, 0.00 | 4.17, 0.00 | 12.0 12.0 11.8 | 2.39 |
| 2520 | 4.25, 0.00 | 4.25, 0.00 | 4.18, 0.00 | 12.0 12.0 11.8 | 2.44 |
| 2560 | 4.25, 0.00 | 4.25, 0.00 | 4.18, 0.00 | 12.0 12.0 11.8 | 2.51 |
| 2600 | 4.25, 0.00 | 4.25, 0.00 | 4.18, 0.00 | 12.0 12.0 11.8 | 2.60 |
| 2640 | 4.25, 0.00 | 4.25, 0.00 | 4.18, 0.00 | 12.0 12.0 11.8 | 2.73 |
| 2680 | 4.25, 0.00 | 4.26, 0.00 | 4.19, 0.00 | 12.0 12.0 11.8 | 2.89 |
| 2720 | 4.26, 0.00 | 4.26, 0.00 | 4.19, 0.00 | 12.0 12.0 11.8 | 3.10 |
| 2760 | 4.26, 0.00 | 4.26, 0.00 | 4.19, 0.00 | 12.0 12.1 11.8 | 3.38 |
| 2800 | 4.26, 0.00 | 4.26, 0.00 | 4.19, 0.00 | 12.1 12.1 11.8 | 3.74 |
| 2840 | 4.26, 0.00 | 4.26, 0.00 | 4.19, 0.00 | 12.1 12.1 11.8 | 4.22 |
| 2880 | 4.26, 0.00 | 4.26, 0.00 | 4.20, 0.00 | 12.1 12.1 11.8 | 4.87 |
| 2920 | 4.26, 0.00 | 4.27, 0.00 | 4.20, 0.00 | 12.1 12.1 11.8 | 5.77 |
| 2960 | 4.26, 0.00 | 4.27, 0.00 | 4.20, 0.00 | 12.1 12.1 11.8 | 7.04 |
| 3000 | 4.27, 0.00 | 4.27, 0.00 | 4.20, 0.00 | 12.1 12.1 11.9 | 8.92 |
| 3040 | 4.27, 0.00 | 4.27, 0.00 | 4.21, 0.00 | 12.1 12.1 11.9 | 11.8 |
| 3080 | 4.27, 0.00 | 4.27, 0.00 | 4.21, 0.00 | 12.1 12.1 11.9 | 16.7 |
| 3120 | 4.27, 0.00 | 4.27, 0.00 | 4.22, 0.01 | 12.1 12.1 11.9 | 25.4 |
| 3160 | 4.27, 0.00 | 4.28, 0.00 | 4.23, 0.01 | 12.1 12.1 12.0 | 43.8 |
| 3200 | 4.27, 0.00 | 4.28, 0.00 | 4.25, 0.02 | 12.1 12.1 12.0 | 91.0 |
| 3240 | 4.27, 0.00 | 4.28, 0.01 | 4.27, 0.07 | 12.1 12.1 12.1 | 253 |
| 3280 | 4.27, 0.00 | 4.27, 0.02 | 4.18, 0.15 | 12.1 12.1 11.8 | 573 |
| 3320 | 4.27, 0.00 | 4.26, 0.01 | 4.12, 0.06 | 12.1 12.1 11.6 | 235 |
| 3360 | 4.27, 0.00 | 4.27, 0.00 | 4.14, 0.02 | 12.1 12.1 11.6 | 88.9 |
| 3400 | 4.28, 0.00 | 4.27, 0.00 | 4.16, 0.01 | 12.1 12.1 11.7 | 44.6 |
| 3440 | 4.28, 0.00 | 4.27, 0.00 | 4.17, 0.01 | 12.1 12.1 11.7 | 26.7 |
| 3480 | 4.28, 0.00 | 4.27, 0.00 | 4.17, 0.00 | 12.1 12.1 11.7 | 17.9 |
| 3520 | 4.28, 0.00 | 4.27, 0.00 | 4.18, 0.00 | 12.1 12.1 11.8 | 12.9 |
| 3560 | 4.28, 0.00 | 4.28, 0.00 | 4.18, 0.00 | 12.1 12.1 11.8 | 9.83 |
| 3600 | 4.28, 0.00 | 4.28, 0.00 | 4.18, 0.00 | 12.1 12.1 11.8 | 7.80 |
| 3640 | 4.28, 0.00 | 4.28, 0.00 | 4.19, 0.00 | 12.1 12.1 11.8 | 6.38 |
| 3680 | 4.28, 0.00 | 4.28, 0.00 | 4.19, 0.00 | 12.1 12.1 11.8 | 5.35 |
| 3720 | 4.28, 0.00 | 4.28, 0.00 | 4.19, 0.00 | 12.1 12.1 11.8 | 4.58 |
| 3760 | 4.28, 0.00 | 4.28, 0.00 | 4.19, 0.00 | 12.1 12.1 11.8 | 3.98 |
| 3800 | 4.28, 0.00 | 4.28, 0.00 | 4.19, 0.00 | 12.1 12.1 11.8 | 3.51 |

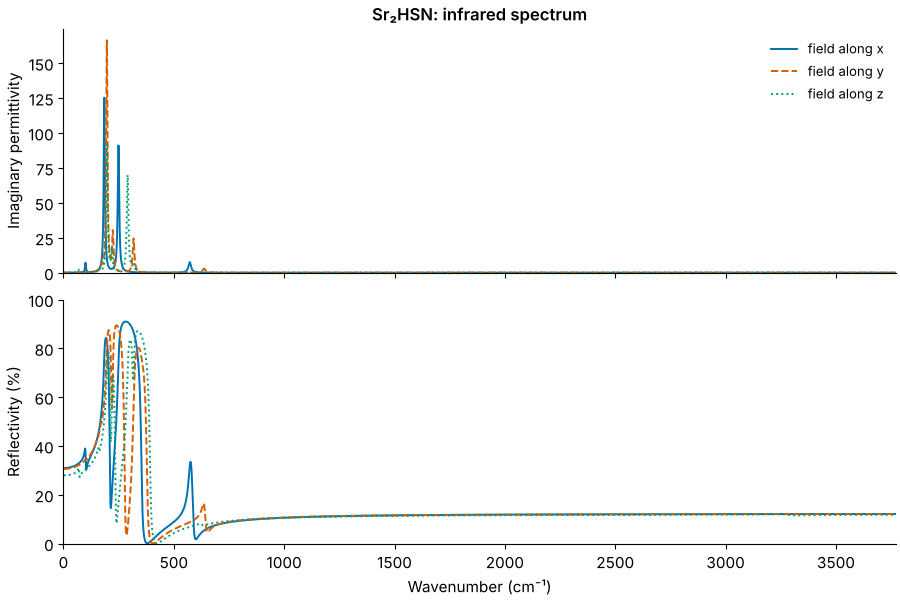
The imaginary permittivity (top) and the reflectivity at normal incidence (bottom) of polymorph S4 of Sr2HSN, for light polarised along each Cartesian axis. Each line has an assumed width of 3 cm⁻¹ plus 2% of its frequency.

Without damping, the widest bands of negative permittivity are 250–353 cm⁻¹ along x; 318–378 cm⁻¹ along y; 318–393 cm⁻¹ along z.

## Error bars

The whole strength is 2234 ± 33 km/mol per formula unit. Worked out again, it changes by 32.4 with the Born charges raised by the program's estimate of their error. With the field's response in HSE06 instead it is 2250 km/mol per formula unit, which the error bar leaves out.

The error bars are numerical, and rounded up. They leave out the functional's own error, which is usually the larger, and all effects of temperature.

## Limits

Widths are assumed. Overtones, combinations, free carriers and the shifts that a powder's grains cause are left out.
